# Bound pairs of defects: BaEuZnBr6, polymorph S267

The nominal charges in BaEuZnBr6 are Ba +2, Eu +2, Zn +2 and Br -1.

Defects of opposite charge attract, and two antisites that undo each other can sit side by side. So the cheapest neutral exchanges or pairs of vacancies were put in one cell and relaxed, the first on its chosen site and the second on the nearest site of its kind. A vacancy near its own interstitial wasn't tried. Such a pair may heal, but where it doesn't it can be much cheaper than the two apart. Such a cell is neutral, but its dipole still meets its images. That is taken away as for two point charges, of the size that the two have when apart, in the static permittivity, and half of it joins the error bar, taken at their nominal charges if those are larger.

The supercell of 72 atoms, the settings of VASP's r²SCAN+rVV10+U, the formation energy and the crystal's chemical potentials are those of the native point defects. There the perfect cell's energy was −1354.0757 eV, and the band edges gave E_v = 0.771 eV and a gap of 2.92 eV.

## The Ba-on-Eu antisite with the Eu-on-Ba antisite

The two sites are 4.98 Å apart in the perfect crystal. VASP printed this energy after each step of the relaxation, in eV, and then these last iterations.

```
   1 F= -.13534262E+04 E0= -.13534262E+04  d E =-.680822E-24  mag=    56.0000
   1 F= -.13537733E+04 E0= -.13537733E+04  d E =-.135377E+04  mag=    56.0001
   2 F= -.13538423E+04 E0= -.13538423E+04  d E =-.135384E+04  mag=    56.0004
   3 F= -.13538753E+04 E0= -.13538753E+04  d E =-.135388E+04  mag=    55.9998
   4 F= -.13538794E+04 E0= -.13538794E+04  d E =-.135388E+04  mag=    56.0000
   5 F= -.13538715E+04 E0= -.13538715E+04  d E =-.135387E+04  mag=    56.0000
   6 F= -.13538582E+04 E0= -.13538582E+04  d E =-.135386E+04  mag=    55.9997
   7 F= -.13538800E+04 E0= -.13538800E+04  d E =-.135388E+04  mag=    56.0000
   8 F= -.13538554E+04 E0= -.13538554E+04  d E =-.135386E+04  mag=    56.0000
   9 F= -.13538865E+04 E0= -.13538865E+04  d E =-.135389E+04  mag=    56.0000
  10 F= -.13538805E+04 E0= -.13538805E+04  d E =-.135388E+04  mag=    56.0000
  11 F= -.13538885E+04 E0= -.13538885E+04  d E =-.135389E+04  mag=    56.0000
  12 F= -.13538843E+04 E0= -.13538843E+04  d E =-.135388E+04  mag=    56.0000
  13 F= -.13538901E+04 E0= -.13538901E+04  d E =-.135389E+04  mag=    56.0000
  14 F= -.13538894E+04 E0= -.13538894E+04  d E =-.135389E+04  mag=    55.9999
  15 F= -.13538921E+04 E0= -.13538921E+04  d E =-.135389E+04  mag=    56.0000
  16 F= -.13538842E+04 E0= -.13538842E+04  d E =-.135388E+04  mag=    56.0000
   1 F= -.13538845E+04 E0= -.13538845E+04  d E =-.230797E-30  mag=    56.0000

       N       E                     dE             d eps       ncg     rms          rms(c)
DAV:   1    -0.135388427678E+04   -0.13539E+04   -0.21734E-03  1776   0.595E-01    0.114E-01
DAV:   2    -0.135388448922E+04   -0.21244E-03   -0.26154E-03  1824   0.111E-01    0.275E-01
DAV:   3    -0.135388449277E+04   -0.35405E-05   -0.99584E-05   968   0.120E-01    0.252E-01
DAV:   4    -0.135388447995E+04    0.12812E-04   -0.53429E-05   936   0.676E-02
   1 F= -.13538845E+04 E0= -.13538845E+04  d E =-.230797E-30  mag=    56.0000

  free  energy   TOTEN  =     -1353.88447995 eV
  energy  without entropy=    -1353.88447995  energy(sigma->0) =    -1353.88447995
```

With the other k-point the same atoms gave this.

```
   1 F= -.13538870E+04 E0= -.13538870E+04  d E =-.300880E-41  mag=    55.9987
```

Among the native defects, the two relaxed states gave these values.

| State | E_defect − E_perfect (eV) | Far atoms' constant (V) | E_corr (eV) | E_f against the pure elements, at E_F = 0 (eV) |
|---|---|---|---|---|
| Ba-on-Eu antisite at 0 | 12.123 | 0.000 | 0.000 | −0.22 |
| Eu-on-Ba antisite at 0 | −11.919 | 0.000 | 0.000 | 0.43 |

The pair's cell lies −1353.8845 − (−1354.0757) = 0.191 eV from the perfect one, and its largest force ended at 0.109 eV/Å. The relaxation and the second sampling of k took 181 min of wall time on 16 CPU cores. Far apart the two are cheapest at charges 0 and 0, where they cost (12.123) + (0.000) + (−11.919) + (0.000) = 0.204 eV, counting each one's difference and its correction. Their binding energy is 0.204 − (0.191) = 0.01 ± 0.03 eV, where a positive value means that they attract. The error bar covers the k-points, the corrections and the three relaxations, and leaves out strain between images and the functional. An exchange adds and removes nothing, so the pair costs 0.19 eV under any conditions.

## The Eu-on-Zn antisite with the Zn-on-Eu antisite

The two sites are 4.08 Å apart in the perfect crystal. VASP printed this energy after each step of the relaxation, in eV, and then these last iterations.

```
   1 F= -.13472217E+04 E0= -.13472217E+04  d E =-.401888E-07  mag=    56.0000
   1 F= -.13501601E+04 E0= -.13501601E+04  d E =-.135016E+04  mag=    56.0000
   2 F= -.13511027E+04 E0= -.13511027E+04  d E =-.135110E+04  mag=    56.0000
   3 F= -.13513338E+04 E0= -.13513338E+04  d E =-.135133E+04  mag=    56.0000
   4 F= -.13516807E+04 E0= -.13516807E+04  d E =-.135168E+04  mag=    56.0000
   5 F= -.13518209E+04 E0= -.13518209E+04  d E =-.135182E+04  mag=    56.0000
   6 F= -.13519456E+04 E0= -.13519456E+04  d E =-.135195E+04  mag=    56.0000
   7 F= -.13520098E+04 E0= -.13520098E+04  d E =-.135201E+04  mag=    56.0000
   8 F= -.13521053E+04 E0= -.13521053E+04  d E =-.135211E+04  mag=    56.0000
   9 F= -.13521606E+04 E0= -.13521606E+04  d E =-.135216E+04  mag=    56.0000
  10 F= -.13522440E+04 E0= -.13522440E+04  d E =-.135224E+04  mag=    56.0000
  11 F= -.13522495E+04 E0= -.13522495E+04  d E =-.135225E+04  mag=    56.0000
  12 F= -.13522975E+04 E0= -.13522975E+04  d E =-.135230E+04  mag=    56.0000
  13 F= -.13522988E+04 E0= -.13522988E+04  d E =-.135230E+04  mag=    56.0000
  14 F= -.13523142E+04 E0= -.13523142E+04  d E =-.135231E+04  mag=    56.0000
  15 F= -.13523486E+04 E0= -.13523486E+04  d E =-.135235E+04  mag=    56.0000
  16 F= -.13523690E+04 E0= -.13523690E+04  d E =-.135237E+04  mag=    56.0000
  17 F= -.13523666E+04 E0= -.13523666E+04  d E =-.135237E+04  mag=    56.0000
  18 F= -.13524080E+04 E0= -.13524080E+04  d E =-.135241E+04  mag=    56.0000
   1 F= -.13524203E+04 E0= -.13524203E+04  d E =-.123890E-59  mag=    56.0000
   1 F= -.13524208E+04 E0= -.13524208E+04  d E =-.115133E-39  mag=    56.0000
   1 F= -.13524430E+04 E0= -.13524430E+04  d E =-.135244E+04  mag=    56.0000
   2 F= -.13524748E+04 E0= -.13524748E+04  d E =-.135247E+04  mag=    56.0000
   3 F= -.13525290E+04 E0= -.13525290E+04  d E =-.135253E+04  mag=    56.0000
   4 F= -.13525529E+04 E0= -.13525529E+04  d E =-.135255E+04  mag=    56.0000
   5 F= -.13525703E+04 E0= -.13525703E+04  d E =-.135257E+04  mag=    56.0000
   6 F= -.13525840E+04 E0= -.13525840E+04  d E =-.135258E+04  mag=    56.0000
   7 F= -.13525820E+04 E0= -.13525820E+04  d E =-.135258E+04  mag=    56.0000
   8 F= -.13525947E+04 E0= -.13525947E+04  d E =-.135259E+04  mag=    56.0000
   9 F= -.13525923E+04 E0= -.13525923E+04  d E =-.135259E+04  mag=    56.0000
  10 F= -.13525942E+04 E0= -.13525942E+04  d E =-.135259E+04  mag=    56.0000
  11 F= -.13525875E+04 E0= -.13525875E+04  d E =-.135259E+04  mag=    56.0000
  12 F= -.13526019E+04 E0= -.13526019E+04  d E =-.135260E+04  mag=    56.0000
  13 F= -.13526012E+04 E0= -.13526012E+04  d E =-.135260E+04  mag=    56.0000
  14 F= -.13526173E+04 E0= -.13526173E+04  d E =-.135262E+04  mag=    56.0000
  15 F= -.13526264E+04 E0= -.13526264E+04  d E =-.135263E+04  mag=    56.0000
  16 F= -.13526336E+04 E0= -.13526336E+04  d E =-.135263E+04  mag=    56.0000
  17 F= -.13526368E+04 E0= -.13526368E+04  d E =-.135264E+04  mag=    56.0000
  18 F= -.13526411E+04 E0= -.13526411E+04  d E =-.135264E+04  mag=    56.0000
  19 F= -.13526405E+04 E0= -.13526405E+04  d E =-.135264E+04  mag=    56.0000
  20 F= -.13526448E+04 E0= -.13526448E+04  d E =-.135264E+04  mag=    56.0000
  21 F= -.13526338E+04 E0= -.13526338E+04  d E =-.135263E+04  mag=    56.0000
  22 F= -.13526450E+04 E0= -.13526450E+04  d E =-.135265E+04  mag=    56.0000
  23 F= -.13526393E+04 E0= -.13526393E+04  d E =-.135264E+04  mag=    56.0000
  24 F= -.13526490E+04 E0= -.13526490E+04  d E =-.135265E+04  mag=    56.0000
  25 F= -.13526442E+04 E0= -.13526442E+04  d E =-.135264E+04  mag=    56.0000
  26 F= -.13526490E+04 E0= -.13526490E+04  d E =-.135265E+04  mag=    56.0000
  27 F= -.13526486E+04 E0= -.13526486E+04  d E =-.135265E+04  mag=    56.0000
   1 F= -.13526506E+04 E0= -.13526506E+04  d E =-.117753E-46  mag=    56.0000

       N       E                     dE             d eps       ncg     rms          rms(c)
...
DAV:   8    -0.135265410717E+04    0.32404E-02   -0.70640E-03  1960   0.287E-01    0.786E-01
DAV:   9    -0.135265338567E+04    0.72150E-03   -0.32032E-03  1936   0.242E-01    0.683E-01
DAV:  10    -0.135265236835E+04    0.10173E-02   -0.12054E-03  1288   0.201E-01    0.542E-01
DAV:  11    -0.135265059316E+04    0.17752E-02   -0.28295E-03  1848   0.368E-01    0.459E-01
DAV:  12    -0.135265060863E+04   -0.15472E-04   -0.36125E-03  1968   0.210E-01    0.396E-01
DAV:  13    -0.135265060124E+04    0.73915E-05   -0.75445E-04  1176   0.127E-01
   1 F= -.13526506E+04 E0= -.13526506E+04  d E =-.117753E-46  mag=    56.0000

  free  energy   TOTEN  =     -1352.65060124 eV
  energy  without entropy=    -1352.65060124  energy(sigma->0) =    -1352.65060124
```

With the other k-point the same atoms gave this.

```
   1 F= -.13526491E+04 E0= -.13526491E+04  d E =-.190498E-11  mag=    56.0003
```

Among the native defects, the two relaxed states gave these values.

| State | E_defect − E_perfect (eV) | Far atoms' constant (V) | E_corr (eV) | E_f against the pure elements, at E_F = 0 (eV) |
|---|---|---|---|---|
| Eu-on-Zn antisite at 0 | −33.178 | 0.000 | 0.000 | −3.20 |
| Zn-on-Eu antisite at 0 | 34.753 | 0.000 | 0.000 | 4.78 |

The pair's cell lies −1352.6506 − (−1354.0757) = 1.425 eV from the perfect one, and its largest force ended at 0.072 eV/Å. The last 29 of those steps, a run of their own, and the second sampling of k took 244 min of wall time on 16 CPU cores. Far apart the two are cheapest at charges 0 and 0, where they cost (−33.178) + (0.000) + (34.753) + (0.000) = 1.575 eV, counting each one's difference and its correction. Their binding energy is 1.575 − (1.425) = 0.15 ± 0.02 eV, where a positive value means that they attract. The error bar covers the k-points, the corrections and the three relaxations, and leaves out strain between images and the functional. An exchange adds and removes nothing, so the pair costs 1.43 eV under any conditions.

## The Ba-on-Zn antisite with the Zn-on-Ba antisite

The two sites are 4.94 Å apart in the perfect crystal. VASP printed this energy after each step of the relaxation, in eV, and then these last iterations.

```
   1 F= -.13409453E+04 E0= -.13409451E+04  d E =-.520797E-03  mag=    56.0029
   1 F= -.13465782E+04 E0= -.13465782E+04  d E =-.320470E-07  mag=    56.0000
   1 F= -.13480952E+04 E0= -.13480952E+04  d E =-.204457E-11  mag=    56.0000
   1 F= -.13480963E+04 E0= -.13480963E+04  d E =-.302164E-51  mag=    56.0000
   1 F= -.13499921E+04 E0= -.13499921E+04  d E =-.134999E+04  mag=    56.0051
   2 F= -.13507368E+04 E0= -.13507368E+04  d E =-.135074E+04  mag=    56.0158
   3 F= -.13512662E+04 E0= -.13512662E+04  d E =-.135127E+04  mag=    56.0126
   4 F= -.13516061E+04 E0= -.13516061E+04  d E =-.135161E+04  mag=    55.9974
   5 F= -.13518578E+04 E0= -.13518578E+04  d E =-.135186E+04  mag=    55.9990
   6 F= -.13520564E+04 E0= -.13520564E+04  d E =-.135206E+04  mag=    56.0002
   7 F= -.13522528E+04 E0= -.13522528E+04  d E =-.135225E+04  mag=    56.0016
   8 F= -.13524590E+04 E0= -.13524590E+04  d E =-.135246E+04  mag=    55.9994
   9 F= -.13525191E+04 E0= -.13525191E+04  d E =-.135252E+04  mag=    56.0000
  10 F= -.13525385E+04 E0= -.13525385E+04  d E =-.135254E+04  mag=    56.0001
  11 F= -.13525972E+04 E0= -.13525972E+04  d E =-.135260E+04  mag=    56.0000
  12 F= -.13526132E+04 E0= -.13526132E+04  d E =-.135261E+04  mag=    56.0000
  13 F= -.13526253E+04 E0= -.13526253E+04  d E =-.135263E+04  mag=    56.0000
  14 F= -.13526318E+04 E0= -.13526318E+04  d E =-.135263E+04  mag=    56.0000
  15 F= -.13526333E+04 E0= -.13526333E+04  d E =-.135263E+04  mag=    56.0000
  16 F= -.13526388E+04 E0= -.13526388E+04  d E =-.135264E+04  mag=    56.0000
  17 F= -.13526440E+04 E0= -.13526440E+04  d E =-.135264E+04  mag=    56.0001
  18 F= -.13526447E+04 E0= -.13526447E+04  d E =-.135264E+04  mag=    56.0000
  19 F= -.13526472E+04 E0= -.13526472E+04  d E =-.135265E+04  mag=    56.0000
  20 F= -.13526497E+04 E0= -.13526497E+04  d E =-.135265E+04  mag=    56.0000
  21 F= -.13526529E+04 E0= -.13526529E+04  d E =-.135265E+04  mag=    56.0000
  22 F= -.13526546E+04 E0= -.13526546E+04  d E =-.135265E+04  mag=    56.0000
  23 F= -.13526562E+04 E0= -.13526562E+04  d E =-.135266E+04  mag=    56.0000
  24 F= -.13526555E+04 E0= -.13526555E+04  d E =-.135266E+04  mag=    56.0000
  25 F= -.13526566E+04 E0= -.13526566E+04  d E =-.135266E+04  mag=    56.0000
  26 F= -.13526548E+04 E0= -.13526548E+04  d E =-.135265E+04  mag=    56.0000
  27 F= -.13526573E+04 E0= -.13526573E+04  d E =-.135266E+04  mag=    56.0000
  28 F= -.13526525E+04 E0= -.13526525E+04  d E =-.135265E+04  mag=    56.0000
   1 F= -.13526526E+04 E0= -.13526526E+04  d E =-.290320E-12  mag=    56.0000

       N       E                     dE             d eps       ncg     rms          rms(c)
DAV:   1    -0.135265254975E+04   -0.13527E+04   -0.92321E-05  1110   0.117E-01    0.210E-02
DAV:   2    -0.135265255744E+04   -0.76939E-05   -0.94164E-05  1020   0.802E-02    0.270E-02
DAV:   3    -0.135265256207E+04   -0.46264E-05   -0.55763E-05   885   0.483E-02    0.194E-02
DAV:   4    -0.135265256501E+04   -0.29415E-05   -0.36381E-05   885   0.580E-02
   1 F= -.13526526E+04 E0= -.13526526E+04  d E =-.290320E-12  mag=    56.0000

  free  energy   TOTEN  =     -1352.65256501 eV
  energy  without entropy=    -1352.65256501  energy(sigma->0) =    -1352.65256501
```

With the other k-point the same atoms gave this.

```
   1 F= -.13526510E+04 E0= -.13526510E+04  d E =-.110770E-13  mag=    56.0002
```

Among the native defects, the two relaxed states gave these values.

| State | E_defect − E_perfect (eV) | Far atoms' constant (V) | E_corr (eV) | E_f against the pure elements, at E_F = 0 (eV) |
|---|---|---|---|---|
| Ba-on-Zn antisite at 0 | −20.927 | 0.000 | 0.000 | −3.30 |
| Zn-on-Ba antisite at 0 | 23.247 | 0.000 | 0.000 | 5.62 |

The pair's cell lies −1352.6526 − (−1354.0757) = 1.423 eV from the perfect one, and its largest force ended at 0.089 eV/Å. The last 30 of those steps, a run of their own, and the second sampling of k took 84 min of wall time on 60 CPU cores. Far apart the two are cheapest at charges 0 and 0, where they cost (−20.927) + (0.000) + (23.247) + (0.000) = 2.321 eV, counting each one's difference and its correction. Their binding energy is 2.321 − (1.423) = 0.90 ± 0.02 eV, where a positive value means that they attract. The error bar covers the k-points, the corrections and the three relaxations, and leaves out strain between images and the functional. An exchange adds and removes nothing, so the pair costs 1.42 eV under any conditions.

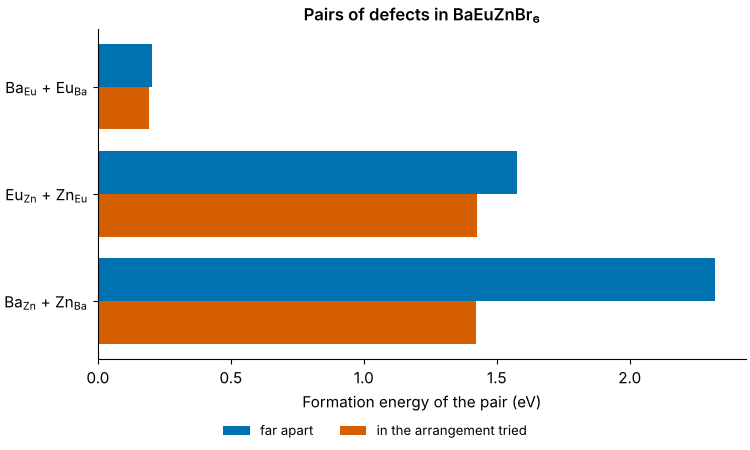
Each neutral pair's formation energy with its two defects far apart, and with the second on the nearest site of its kind to the first one's chosen site, which needn't be the closest pair in the crystal. The difference is their binding energy. A subscript is the site.

One arrangement of each pair was tried: the first defect on its chosen site, and the second on the nearest to that, which needn't be its own best. Another may bind more strongly.
